# The orderings of TaBi6SbF40 on framework F3

The nominal charges in TaBi6SbF40 are Ta +5, Bi +5, Sb +5 and F -1. This lists ways in which its elements can be arranged on one framework, each relaxed, atoms and cell together. These energies come from a learned interatomic potential, not from DFT, and are for static structures at zero pressure.

Framework F3 was taken from state S34. In its cell of 48 atoms, Sb, Ta and Bi share sites, which gives 56 arrangements. With the shared sites taken as alike it has space group P1, and 2 symmetry operations map the cell on itself. Symmetry leaves 28 distinct ones, and all were relaxed.

The mean cell, in Å and degrees: a 7.650, b 10.011, c 10.414, α 113.9, β 76.5, γ 109.7
Its other atoms, in fractional coordinates:
F 0.668 0.139 0.113
F 0.342 0.293 0.864
F 0.712 0.363 0.883
F 0.387 0.021 0.639
F 0.924 0.676 0.875
F 0.871 0.439 0.131
F 0.089 0.744 0.128
F 0.573 0.335 0.634
F 0.131 0.481 0.876
F 0.188 0.220 0.617
F 0.481 0.828 0.117
F 0.965 0.420 0.625
F 0.526 0.578 0.876
F 0.790 0.609 0.616
F 0.238 0.295 0.361
F 0.642 0.393 0.381
F 0.278 0.025 0.132
F 0.818 0.205 0.390
F 0.037 0.984 0.375
F 0.429 0.080 0.365
F 0.668 0.638 0.113
F 0.341 0.792 0.864
F 0.711 0.864 0.884
F 0.389 0.521 0.639
F 0.922 0.175 0.875
F 0.870 0.940 0.133
F 0.088 0.244 0.126
F 0.571 0.835 0.635
F 0.130 0.982 0.878
F 0.185 0.720 0.617
F 0.483 0.328 0.115
F 0.966 0.920 0.626
F 0.525 0.079 0.877
F 0.791 0.110 0.616
F 0.238 0.797 0.361
F 0.642 0.892 0.380
F 0.277 0.526 0.133
F 0.819 0.704 0.389
F 0.034 0.483 0.377
F 0.429 0.581 0.366
The shared sites:
1 0.325 0.398 0.751
2 0.729 0.761 0.999
3 0.264 0.910 0.245
4 0.803 0.406 0.504
5 0.324 0.898 0.752
6 0.728 0.261 0.999
7 0.264 0.410 0.245
8 0.803 0.906 0.504

Each line gives the elements on the shared sites in that order, the space group before relaxing if it isn't P1, the number of arrangements that symmetry makes the same as this one, the relaxed volume in Å³/atom, and the energy in meV per atom above the lowest state of TaBi6SbF40 that the search found. 

Bi Bi Bi Sb Bi Bi Ta Bi, ×2, 14.18, +11.6
Bi Bi Sb Bi Ta Bi Bi Bi, ×2, 14.22, +3.6
Bi Ta Bi Sb Bi Bi Bi Bi, ×2, 14.23, +3.2
Bi Ta Sb Bi Bi Bi Bi Bi, ×2, 14.23, +3.4
Bi Bi Sb Bi Bi Bi Ta Bi, ×2, 14.15, +11.5
Bi Bi Bi Sb Ta Bi Bi Bi, ×2, 14.22, +3.2
Bi Sb Ta Bi Bi Bi Bi Bi, ×2, 14.21, +12.1
Ta Sb Bi Bi Bi Bi Bi Bi, ×2, 14.26, +2.9
Bi Ta Bi Bi Bi Bi Sb Bi, ×2, 14.22, +3.8
Bi Sb Bi Bi Bi Bi Bi Ta, ×2, 14.19, +11.5
Bi Bi Sb Ta Bi Bi Bi Bi, ×2, 14.16, +11.6
Bi Bi Bi Bi Sb Bi Bi Ta, ×2, 14.22, +11.6
Ta Bi Bi Bi Sb Bi Bi Bi, ×2, 14.25, +3.0
Bi Bi Bi Bi Ta Bi Sb Bi, ×2, 14.22, +3.6
Bi Bi Ta Bi Sb Bi Bi Bi, ×2, 14.19, +11.2
Bi Bi Sb Bi Bi Bi Bi Ta, ×2, 14.18, +12.1
Bi Sb Bi Ta Bi Bi Bi Bi, ×2, 14.20, +11.5
Bi Ta Bi Bi Bi Bi Bi Sb, ×2, 14.22, +3.4
Bi Bi Bi Bi Bi Bi Ta Sb, ×2, 14.16, +11.2
Bi Bi Bi Bi Ta Bi Bi Sb, ×2, 14.22, +2.9
Bi Bi Bi Sb Bi Bi Bi Ta, ×2, 14.16, +11.1
Bi Bi Bi Ta Sb Bi Bi Bi, ×2, 14.20, +11.1
Bi Sb Bi Bi Bi Ta Bi Bi, ×2, 14.25, +3.3
Bi Ta Bi Bi Sb Bi Bi Bi, ×2, 14.24, +3.0
Bi Sb Bi Bi Ta Bi Bi Bi, ×2, 14.24, +3.1
Bi Bi Bi Bi Sb Bi Ta Bi, ×2, 14.19, +11.4
Bi Sb Bi Bi Bi Bi Ta Bi, ×2, 14.18, +11.2
Bi Bi Bi Bi Sb Ta Bi Bi, ×2, 14.26, +2.8

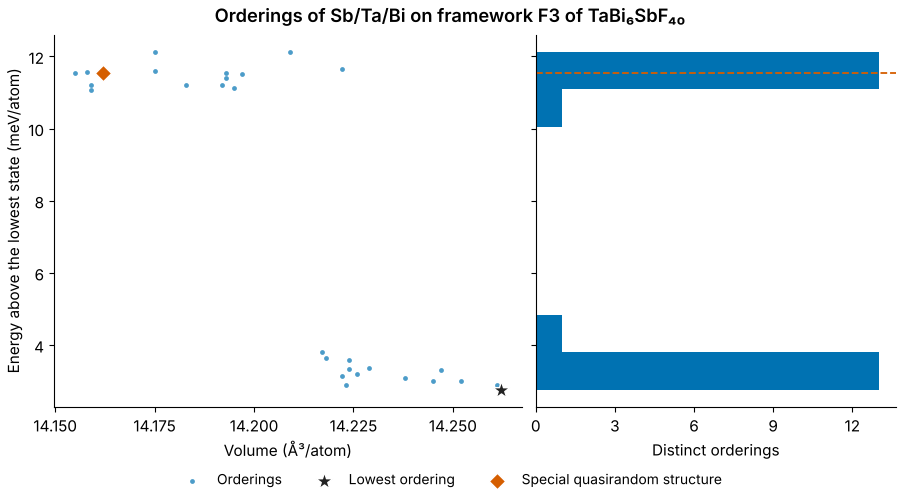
The 28 distinct orderings of Sb/Ta/Bi in the 48-atom cell of framework F3 lie from +2.8 to +12.1 meV/atom once relaxed. The special quasirandom structure lies at +11.5. The mean over all arrangements is +7.4.
